# Inelastic neutron scattering: Ba5MgZnFeAgBr18, polymorph S23

The nominal charges in Ba5MgZnFeAgBr18 are Ba +2, Mg +2, Zn +2, Fe +2, Ag +2 and Br -1.

The phonons here are calculated in the learned interatomic potential that was used for the structure search.

A neutron that creates a phonon loses that phonon's energy, so the scattering at each momentum transfer Q maps the spectrum. For one mode of angular frequency ω and eigenvector e, the strength is |Σ b·exp(−Q·U·Q/2)·(Q·e)/√m|²·(n + 1)·ħ/(2ω). Σ runs over the primitive cell's N atoms, b is the natural element's coherent scattering length in pymatgen's table, U the atom's mean square displacement, m its mass and n the mode's occupation. The dynamical matrix is taken at Q with the atoms' positions in its phases, so e already holds the phase factor through which the atoms interfere. S(Q, E) is the sum of the strengths in an energy bin, averaged over the directions of Q, and divided by N and by the bin's width. Modes under 0.1 THz are left out.

## Polymorph S23

The phonons are the learned potential's, from a supercell of 216 atoms. In each of 40 shells of Q, 0.25 1/Å thick, 100 vectors were drawn at random. The table gives S(Q, E) in thousandths of fm² per meV and atom, averaged over ranges of Q in 1/Å. Empty rows are skipped. Below the optical modes the scattering comes from few of the vectors, and is the least sure. Warming fills the low modes, but its thermal factor also weakens every one-phonon line, so the warm spectrum can lie under the cold one at high energies.

| Energy (meV) | 20 K, Q 0 to 2 | 20 K, Q 2 to 4 | 20 K, Q 4 to 6 | 20 K, Q 6 to 8 | 20 K, Q 8 to 10 | 300 K, Q 2 to 10 |
| --- | --- | --- | --- | --- | --- | --- |
| 0.0 to 1.0 | 1.6 | 27.4 | 65.1 | 116.6 | 251.2 | 456.5 |
| 1.0 to 2.1 | 4.7 | 63.5 | 162.7 | 284.7 | 360.8 | 733.0 |
| 2.1 to 3.1 | 9.1 | 105.9 | 249.8 | 468.2 | 661.2 | 882.0 |
| 3.1 to 4.1 | 10.0 | 120.3 | 284.0 | 495.6 | 714.2 | 782.0 |
| 4.1 to 5.2 | 9.0 | 96.1 | 238.7 | 417.7 | 633.0 | 591.2 |
| 5.2 to 6.2 | 8.9 | 87.2 | 213.5 | 373.6 | 560.2 | 464.8 |
| 6.2 to 7.2 | 8.5 | 82.2 | 205.1 | 360.5 | 547.4 | 410.7 |
| 7.2 to 8.3 | 8.9 | 78.4 | 194.2 | 342.2 | 506.9 | 351.8 |
| 8.3 to 9.3 | 8.1 | 68.5 | 170.9 | 312.3 | 439.5 | 287.5 |
| 9.3 to 10.3 | 7.6 | 59.6 | 150.7 | 271.8 | 393.2 | 235.5 |
| 10.3 to 11.3 | 7.2 | 56.3 | 138.9 | 243.0 | 370.9 | 203.2 |
| 11.3 to 12.4 | 7.1 | 51.9 | 133.7 | 243.5 | 363.8 | 185.9 |
| 12.4 to 13.4 | 6.5 | 45.8 | 119.3 | 212.8 | 315.8 | 156.1 |
| 13.4 to 14.4 | 5.8 | 42.1 | 105.7 | 189.2 | 286.2 | 131.6 |
| 14.4 to 15.5 | 4.8 | 32.1 | 84.0 | 153.0 | 223.7 | 100.7 |
| 15.5 to 16.5 | 3.8 | 26.1 | 67.2 | 121.8 | 179.5 | 77.7 |
| 16.5 to 17.5 | 3.8 | 23.6 | 60.5 | 109.9 | 169.0 | 67.1 |
| 17.5 to 18.6 | 1.9 | 10.0 | 26.7 | 49.7 | 73.6 | 28.8 |
| 18.6 to 19.6 | 2.2 | 12.6 | 32.1 | 59.5 | 88.1 | 35.0 |
| 19.6 to 20.6 | 0.6 | 2.5 | 7.5 | 12.7 | 19.0 | 5.4 |
| 20.6 to 21.7 | 1.1 | 6.0 | 16.0 | 28.4 | 41.1 | 13.6 |
| 21.7 to 22.7 | 1.6 | 7.3 | 19.3 | 36.4 | 55.5 | 17.5 |
| 22.7 to 23.7 | 1.3 | 5.9 | 16.1 | 29.9 | 45.3 | 13.8 |
| 23.7 to 24.8 | 0.7 | 2.8 | 8.4 | 14.6 | 21.0 | 6.9 |
| 24.8 to 25.8 | 0.9 | 4.5 | 11.7 | 22.3 | 30.6 | 10.4 |
| 25.8 to 26.8 | 0.9 | 4.2 | 10.9 | 20.6 | 29.1 | 9.2 |
| 26.8 to 27.8 | 1.5 | 6.7 | 19.5 | 34.9 | 54.9 | 17.1 |
| 27.8 to 28.9 | 1.4 | 5.7 | 16.6 | 28.8 | 43.7 | 14.9 |
| 28.9 to 29.9 | 1.0 | 3.9 | 11.1 | 21.5 | 28.5 | 9.2 |
| 29.9 to 30.9 | 0.9 | 3.7 | 10.3 | 19.0 | 27.0 | 8.3 |
| 30.9 to 32.0 | 1.9 | 8.9 | 24.1 | 44.7 | 66.4 | 20.5 |
| 32.0 to 33.0 | 0.1 | 0.3 | 0.8 | 1.7 | 2.9 | 0.8 |
| 33.0 to 34.0 | 0.7 | 3.3 | 9.1 | 16.7 | 24.7 | 7.1 |
| 34.0 to 35.1 | 0.2 | 1.1 | 3.2 | 5.2 | 7.1 | 2.4 |
| 35.1 to 36.1 | 0.7 | 2.6 | 8.1 | 13.4 | 20.2 | 6.2 |
| 37.1 to 38.2 | 0.8 | 3.3 | 10.5 | 16.5 | 25.2 | 7.3 |
| 39.2 to 40.2 | 0.6 | 3.0 | 7.6 | 14.6 | 21.4 | 6.3 |

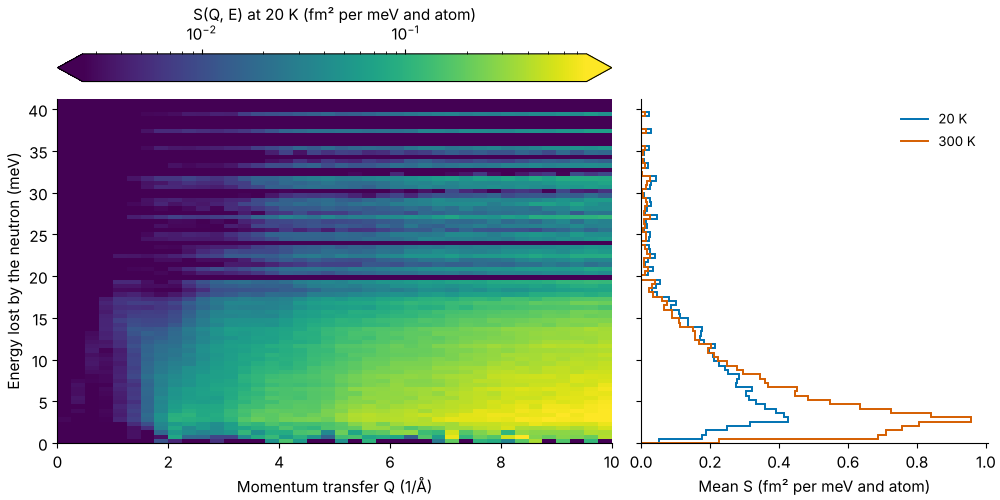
The coherent one-phonon scattering by a powder of S23 at 20 K (left, on a logarithmic scale), and its mean over Q from 2 to 10 1/Å at two temperatures (right). The speckle comes from sampling 100 vectors in each shell of Q.

These are the peaks of the mean spectrum at 20 K. A peak is a bin, 0.52 meV wide, that stands over three combined standard errors above the dip between it and any higher one. The search starts after the first bin that lies wholly above 0.1 THz, and at most the ten highest are listed.

| Energy (meV) | THz | S (fm² per meV and atom) | Standard error of S over ten batches of directions |
| --- | --- | --- | --- |
| 2.8 | 0.69 | 0.4264 | ±0.0065 |
| 6.4 | 1.56 | 0.3217 | ±0.0025 |
| 11.6 | 2.81 | 0.2141 | ±0.0016 |
| 16.8 | 4.05 | 0.1011 | ±0.0012 |
| 19.3 | 4.68 | 0.0543 | ±0.0008 |
| 20.9 | 5.05 | 0.0333 | ±0.0008 |
| 22.4 | 5.42 | 0.0406 | ±0.0007 |
| 27.1 | 6.55 | 0.0454 | ±0.0009 |
| 28.6 | 6.92 | 0.0291 | ±0.0008 |
| 31.7 | 7.67 | 0.0423 | ±0.0010 |

## Limits

As a test, six supercells were drawn from the harmonic phonons' own distribution of displacements, with zero-point motion. This is the rms force that the harmonic constants miss in them, as a share of the whole, at the first of 100, 300 and 600 K where it passes 40%. A large share need not shift an element's mean frequency much.

| T (K) | All atoms of S23 | Mg | Fe | Zn | Br | Ag | Ba |
| --- | --- | --- | --- | --- | --- | --- | --- |
| 300 | 35% | 33% | 32% | 40% | 33% | 51% | 37% |
| 600 | 54% | 43% | 42% | 44% | 52% | 78% | 62% |

The bars cover the sampling alone. Incoherent scattering, absorption, scattering by several phonons and the modes' widths are left out, as is which Q and E an instrument can reach. In S23 54% of the rms force at 600 K isn't harmonic, so its values at that temperature and above are rough. For Ag in S23 51% of the rms force isn't harmonic at 300 K, so that element's motion is rough from there. No separate long-range electric term is added to the phonons, so the splitting of longitudinal from transverse optical modes is missing at Γ and rough near it. The potential has no spins, and magnetic scattering is left out.
